# Growing a film: the amorphous limit and substrates: BeCr2Pt2F12, polymorph S10

The nominal charges in BeCr2Pt2F12 are Be +2, Cr +3, Pt +2 and F -1.

Five copies of S1, of 102 atoms each, were melted in the learned potential at 3200 K, which is superheated and no melting point, and held there for 8 ps. Each liquid was relaxed as it stood, and also cooled from 2400 to 640 K at 55 K/ps and then relaxed.

To melt it, the crystal was expanded and heated in steps. The slowest element's mean square displacement in each step, as the median of the five, and then in each held liquid over its second half:
```
1200 K  0.12 Å²
1600 K  0.17 Å²
2000 K  0.42 Å²
2500 K  4.92 Å²
3200 K  15.97 Å²
in the liquids: 24.6 20.4 17.8 18.3 21.4 Å²
```

Energies in meV/atom at 0 K. Strongest Bragg peak (S1 has 0.93; above 0.5 not counted as a glass). Share of the nominal anions bonded to another one.
```
melt  quench   E - E(S1)  V/V(S1)  Bragg peak  paired anions
   1  at once     +160.9     1.25        0.13           0.00
   2  at once     +175.3     1.20        0.15           0.00
   3  at once     +197.4     1.12        0.14           0.00
   4  at once     +183.1     1.09        0.12           0.00
   5  at once     +182.8     1.23        0.12           0.00
   1  cooled      +104.1     1.27        0.14           0.00
   2  cooled       +95.5     1.19        0.17           0.00
   3  cooled       +97.4     1.16        0.16           0.00
   4  cooled       +88.3     1.17        0.14           0.00
   5  cooled      +101.3     1.19        0.15           0.00
at once: 5 glasses, lowest +160.9, mean +179.9, standard deviation 13.3
cooled: 5 glasses, lowest +88.3, mean +97.3, standard deviation 6.1
```

The samples are small and were cooled in picoseconds, so a real amorphous film would lie lower, and the limit is an upper bound. The standard deviation is between melts, and leaves out the error of the potential. Only lattices were compared, with nothing calculated of the interface or of reactions at it. Matches in large cells often arise by chance.

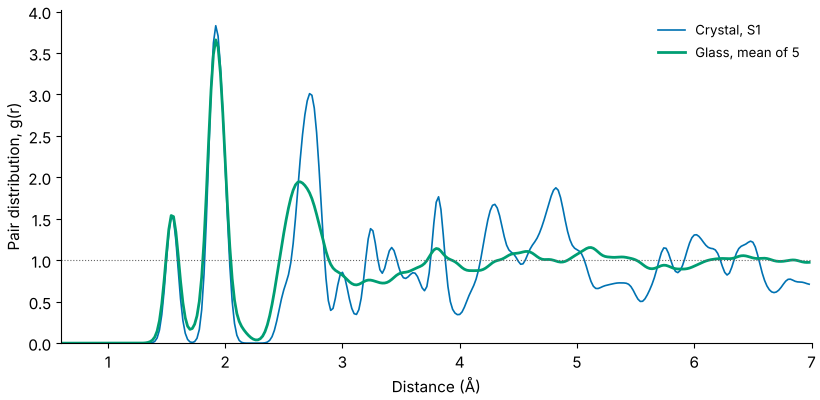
The pair distribution of all atoms in S1 and in the cooled glasses, broadened by 0.05 Å.

Each close polymorph's matches follow. Planes are indexed in the conventional cell on the first line, and a positive strain stretches the film.

```
S10: P1, a b c 4.482 4.806 18.727, angles 91.4 92.2 90.2, from DFT
substrate  face        film plane  cells, film:substrate  area (Å²)  film's strains (%)
Pt         (1 1 1)     (1 0 -1)                     1:14       93.6  +2.56 -0.52
substrates that match: 1 of 29
```

```
S1: C2, a b c 24.711 3.822 8.833, angles 90.0 93.9 90.0, from DFT
substrate  face        film plane  cells, film:substrate  area (Å²)  film's strains (%)
Cu         (1 1 1)     (1 0 0)                      2:12       65.9  -1.19 -1.25
BaF2       (1 1 1)     (1 0 0)                       2:4       65.8  -1.22 -1.28
GaP        (0 0 1)     (2 0 1)                       2:8      118.3  +0.62 -1.79
Si         (0 0 1)     (2 0 1)                       2:8      118.1  +0.53 -1.87
CaF2       (0 0 1)     (2 0 1)                       2:8      117.2  +0.13 -2.26
substrates that match: 5 of 29
```

```
S2: C2, a b c 26.427 3.820 12.826, angles 90.0 106.2 90.0, from DFT
substrate  face        film plane  cells, film:substrate  area (Å²)  film's strains (%)
CaF2       (1 1 1)     (0 0 1)                       2:8      101.5  +0.34 +0.19
Si         (1 1 1)     (0 0 1)                       2:8      102.3  +0.74 +0.59
GaP        (1 1 1)     (0 0 1)                       2:8      102.5  +0.83 +0.68
BaF2       (1 1 1)     (1 0 0)                       2:6       98.8  +1.98 -1.16
Cu         (1 1 1)     (1 0 0)                      2:18       98.8  +2.00 -1.14
substrates that match: 5 of 29
```

```
S3: P1, a b c 3.821 12.848 13.346, angles 106.1 98.2 90.0, from DFT
substrate  face        film plane  cells, film:substrate  area (Å²)  film's strains (%)
CaF2       (1 1 1)     (0 1 0)                       2:8      101.5  +0.37 +0.17
Si         (1 1 1)     (0 1 0)                       2:8      102.3  +0.78 +0.57
GaP        (1 1 1)     (0 1 0)                       2:8      102.5  +0.86 +0.66
BaF2       (1 1 1)     (0 0 1)                       2:6       98.8  +1.80 -1.18
Cu         (1 1 1)     (0 0 1)                      2:18       98.8  +1.83 -1.15
substrates that match: 5 of 29
```

```
S4: C2, a b c 26.485 3.822 12.837, angles 90.0 106.2 90.0, from DFT
substrate  face        film plane  cells, film:substrate  area (Å²)  film's strains (%)
CaF2       (1 1 1)     (0 0 1)                       2:8      101.5  +0.14 +0.12
Si         (1 1 1)     (0 0 1)                       2:8      102.3  +0.54 +0.52
GaP        (1 1 1)     (0 0 1)                       2:8      102.5  +0.63 +0.61
BaF2       (1 1 1)     (1 0 0)                       2:6       98.8  +1.89 -1.21
Cu         (1 1 1)     (1 0 0)                      2:18       98.8  +1.92 -1.18
SrTiO3     (0 0 1)     (0 0 1)                       2:7      106.3  +3.00 +1.96
substrates that match: 6 of 29
```

```
S5: C2, a b c 8.817 3.822 12.833, angles 90.0 106.2 90.0, from DFT
substrate  face        film plane  cells, film:substrate  area (Å²)  film's strains (%)
Si         (1 1 1)     (1 0 -1)                      1:4       51.2  +0.53 -0.54
GaP        (1 1 1)     (1 0 -1)                      1:4       51.2  +0.62 -0.46
CaF2       (1 1 1)     (1 0 -1)                      1:4       50.7  +0.13 -0.94
Au         (1 1 1)     (1 0 -1)                     2:14      102.1  +0.41 -0.66
BaF2       (1 1 1)     (1 0 0)                       2:6       98.8  +1.93 -1.22
Cu         (1 1 1)     (1 0 0)                      2:18       98.8  +1.95 -1.19
substrates that match: 9 of 29, the first 6 shown
```

```
S6: C2, a b c 8.802 3.820 12.817, angles 90.0 106.2 90.0, from DFT
substrate  face        film plane  cells, film:substrate  area (Å²)  film's strains (%)
Si         (1 1 1)     (1 0 -1)                      1:4       51.2  +0.60 -0.47
GaP        (1 1 1)     (1 0 -1)                      1:4       51.2  +0.69 -0.39
CaF2       (1 1 1)     (1 0 -1)                      1:4       50.7  +0.20 -0.87
Au         (1 1 1)     (1 0 -1)                     2:14      102.1  +0.48 -0.59
SrTiO3     (0 0 1)     (1 0 -1)                      2:7      106.3  +2.02 +1.98
BaF2       (1 1 1)     (1 0 0)                       2:6       98.8  +2.05 -1.15
substrates that match: 9 of 29, the first 6 shown
```

```
F1: P1, a b c 3.824 4.819 36.923, angles 92.8 91.0 113.0, from DFT, at this ordering's positions with shared sites taken as one
substrates that match: 0 of 29
```

```
S24: P1, a b c 4.955 5.097 26.554, angles 91.8 92.7 90.2, from DFT
substrates that match: 0 of 29
```

```
S25: P1, a b c 4.965 5.087 26.687, angles 86.7 84.9 89.8, from DFT
substrates that match: 0 of 29
```

Those substrates' conventional cells, in Å, as relaxed in r²SCAN+rVV10:
```
Pt       Fm-3m     3.929 3.929 3.929
Cu       Fm-3m     3.561 3.561 3.561
BaF2     Fm-3m     6.166 6.166 6.166
GaP      F-43m     5.439 5.439 5.439
Si       Fd-3m     5.434 5.434 5.434
CaF2     Fm-3m     5.413 5.413 5.413
SrTiO3   Pm-3m     3.897 3.897 3.897
Au       Fm-3m     4.103 4.103 4.103
```
